# The electronic structure of Eu3LuMg, state by state

Eu3LuMg is treated as an alloy, with no charges. A search with a learned interatomic potential found its low states, of which a few were chosen to stand for the rest. The states were relaxed in DFT (VASP 6.6.1, r²SCAN+rVV10, PAW, a cutoff of 600 eV, no spin-orbit coupling and no U), keeping their symmetry. They were picked by the potential's energies, as the lowest states of the close polymorphs and of some unlike ones, with samples of the orderings, so some low states are left out. The relaxations used a coarser k-mesh than the final energies and bands. Spins started parallel, so other magnetic orders weren't tried here. A structure is given by its space group, its conventional cell in Å and degrees, and one atom of each site, with its Wyckoff position and fractional coordinates. Wave vectors and meshes refer to the primitive cell that was calculated, which isn't always the one printed. An atom's neighbours are those within 1.2 times the distance of its nearest, with each distance scaled by the two atoms' covalent radii, and any within the sum of those radii.

F2-1, one ordering of polymorph F2, has 30 atoms in the cell that was calculated.
Its relaxation, from the learned potential's structure, with the volume in Å³/atom, the pressure in GPa, the largest force in eV/Å and the energy in meV/atom above the last step's:
37.124 -0.99 0.281 +8.76
37.124 -1.03 0.274 +8.93
37.124 -1.02 0.275 +8.89
37.124 -0.99 0.271 +8.87
36.386 -0.64 0.385 +4.37
35.568 -0.26 0.201 +0.97
35.568 -0.30 0.288 +1.30
34.861 +0.05 0.354 0.00
34.861 +0.07 0.267 0.00
The relaxation didn't finish. Its last structure:
Aem2; a 5.696, b 5.504, c 66.710, α 90.0, β 90.0, γ 90.0
Eu 4c 0.752 0.750 0.040
Eu 4c 0.750 0.250 0.381
Eu 4c 0.750 0.750 0.421
Eu 4c 0.753 0.750 0.341
Eu 4c 0.750 0.250 0.001
Eu 4c 0.732 0.250 0.301
Eu 4c 0.750 0.250 0.461
Eu 4c 0.731 0.250 0.139
Eu 4c 0.755 0.750 0.099
Lu 4c 0.688 0.250 0.246
Lu 4c 0.688 0.250 0.193
Lu 4c 0.815 0.750 0.220
Mg 4c 0.743 0.250 0.070
Mg 4c 0.803 0.750 0.270
Mg 4c 0.803 0.750 0.169
Eu has 12 or 13 neighbours at 3.36–4.12 Å; Lu has 12 neighbours at 3.21–3.67 Å; Mg has 8 or 9 neighbours at 3.21–3.69 Å (uncounted ones from 3.55, among them Mg).

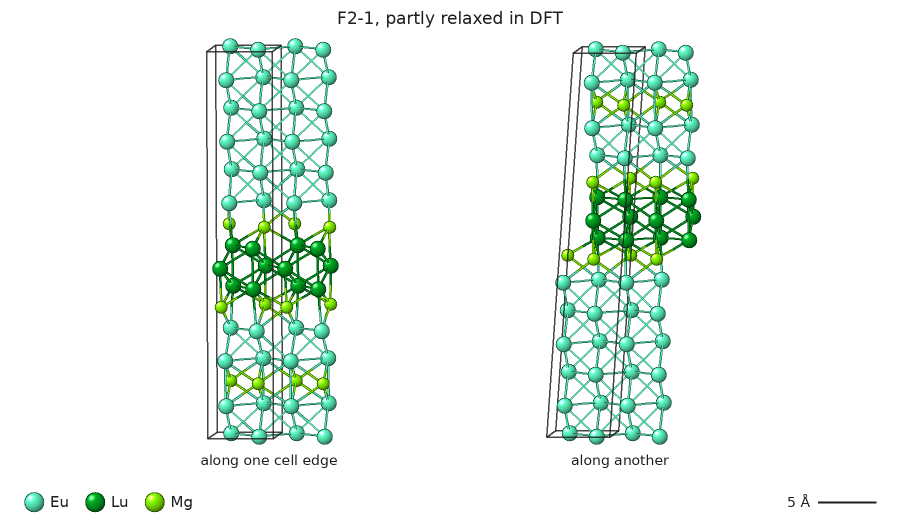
F2-1, partly relaxed in DFT, seen along one cell edge (left) and along another (right), with its smallest cell outlined.

Volume 34.86 Å³/atom. Energy 0.0 meV/atom above DFT's lowest, where the learned potential had 0.0 above its own lowest of these.
On the final k-mesh, 6×6×1, the largest force is 0.309 eV/Å.
It is a metal, with 1.433 states per eV and atom at the Fermi level (0.962 up and 0.471 down), whose weight in the atoms' spheres is 56% Eu f, 17% Eu d, 16% Lu d and 4% Eu p.
The net moment's size is 142.93 μB for the 30 atoms, with Eu 6.50 to 6.57 and Lu 0.14 to 0.17 in the atoms' spheres.
The relaxation and the bands in r²SCAN+rVV10 took 40421 s on 30 CPU cores (AMD EPYC), not counting earlier runs of it.
The bands nearest the Fermi level, in eV from it, for the up spin:
Γ: -0.33 -0.30 -0.29 -0.24 -0.19 -0.09 -0.08 0.00 0.03 0.14 0.17 0.35 0.41 0.43 0.44 0.49
Y: -0.33 -0.31 -0.28 -0.24 -0.21 -0.10 -0.08 -0.01 0.07 0.12 0.19 0.28 0.40 0.43 0.47 0.55
C_0: -0.04 -0.04 -0.01 0.01 0.03 0.06 0.07 0.13 0.14 0.16 0.16 0.21 0.21 0.23 0.27 0.31
SIGMA_0: -0.04 -0.04 -0.01 0.01 0.03 0.06 0.07 0.13 0.14 0.16 0.16 0.21 0.21 0.23 0.27 0.31
Z: 0.04 0.07 0.15 0.17 0.19 0.19 0.21 0.22 0.22 0.23 0.25 0.29 0.30 0.32 0.36 0.37
A_0: 0.20 0.22 0.23 0.26 0.27 0.28 0.28 0.31 0.32 0.33 0.34 0.40 0.41 0.56 0.56 0.63
E_0: 0.20 0.22 0.23 0.26 0.27 0.28 0.28 0.31 0.32 0.33 0.34 0.40 0.41 0.56 0.56 0.63
T: 0.04 0.07 0.15 0.17 0.20 0.21 0.21 0.22 0.22 0.25 0.28 0.29 0.30 0.33 0.36 0.37
S: -0.05 -0.02 -0.02 0.02 0.02 0.06 0.06 0.13 0.13 0.16 0.16 0.21 0.21 0.25 0.25 0.32
R: 0.19 0.22 0.22 0.26 0.26 0.28 0.28 0.32 0.32 0.33 0.33 0.40 0.40 0.56 0.56 0.63
0.2 of the way from Γ to Y: -0.33 -0.30 -0.28 -0.24 -0.19 -0.09 -0.08 0.00 0.03 0.14 0.17 0.35 0.41 0.44 0.44 0.50
0.4 of the way from Γ to Y: -0.33 -0.30 -0.28 -0.24 -0.19 -0.09 -0.09 0.01 0.03 0.15 0.16 0.33 0.40 0.44 0.45 0.51
0.6 of the way from Γ to Y: -0.33 -0.30 -0.28 -0.24 -0.20 -0.09 -0.09 0.01 0.04 0.14 0.17 0.31 0.40 0.44 0.46 0.53
0.8 of the way from Γ to Y: -0.33 -0.31 -0.28 -0.24 -0.20 -0.10 -0.08 0.00 0.06 0.13 0.18 0.29 0.40 0.44 0.47 0.54
0.2 of the way from Y to C_0: -0.31 -0.30 -0.26 -0.25 -0.24 -0.11 -0.08 -0.04 0.00 0.07 0.19 0.27 0.33 0.40 0.45 0.54
0.4 of the way from Y to C_0: -0.28 -0.27 -0.26 -0.25 -0.19 -0.14 -0.10 -0.04 -0.04 0.04 0.18 0.25 0.29 0.33 0.38 0.52
0.6 of the way from Y to C_0: -0.23 -0.20 -0.16 -0.16 -0.12 -0.07 -0.06 -0.01 0.03 0.11 0.17 0.20 0.29 0.33 0.37 0.38
0.8 of the way from Y to C_0: -0.13 -0.09 -0.05 -0.05 -0.03 0.04 0.08 0.10 0.12 0.14 0.16 0.16 0.20 0.26 0.27 0.34
0.2 of the way from SIGMA_0 to Γ: -0.12 -0.11 -0.08 -0.01 0.05 0.08 0.09 0.11 0.12 0.12 0.14 0.16 0.20 0.26 0.27 0.30
0.4 of the way from SIGMA_0 to Γ: -0.23 -0.18 -0.15 -0.14 -0.12 -0.08 -0.07 0.03 0.03 0.10 0.15 0.21 0.23 0.36 0.37 0.43
0.6 of the way from SIGMA_0 to Γ: -0.28 -0.27 -0.24 -0.22 -0.19 -0.19 -0.10 -0.03 -0.01 0.04 0.15 0.27 0.29 0.31 0.40 0.48
0.8 of the way from SIGMA_0 to Γ: -0.31 -0.30 -0.26 -0.23 -0.22 -0.15 -0.07 -0.06 0.02 0.10 0.14 0.32 0.34 0.38 0.45 0.49
0.2 of the way from Γ to Z: -0.32 -0.30 -0.30 -0.22 -0.16 -0.11 -0.11 -0.01 0.03 0.07 0.17 0.28 0.41 0.43 0.45 0.60
0.4 of the way from Γ to Z: -0.28 -0.27 -0.25 -0.19 -0.16 -0.11 -0.09 -0.02 0.04 0.06 0.19 0.23 0.37 0.41 0.42 0.58
0.6 of the way from Γ to Z: -0.22 -0.19 -0.15 -0.14 -0.08 -0.04 -0.01 0.05 0.11 0.12 0.23 0.32 0.39 0.40 0.40 0.50
0.8 of the way from Γ to Z: -0.08 -0.08 -0.02 -0.01 0.02 0.08 0.13 0.20 0.21 0.29 0.32 0.34 0.36 0.39 0.44 0.46
0.2 of the way from Z to A_0: -0.04 0.00 0.03 0.05 0.10 0.11 0.18 0.18 0.25 0.25 0.28 0.29 0.37 0.39 0.40 0.40
0.4 of the way from Z to A_0: -0.07 -0.03 -0.02 0.06 0.06 0.10 0.17 0.18 0.22 0.24 0.33 0.34 0.35 0.38 0.41 0.41
0.6 of the way from Z to A_0: 0.00 0.03 0.04 0.14 0.15 0.17 0.18 0.25 0.26 0.30 0.33 0.34 0.38 0.41 0.46 0.47
0.8 of the way from Z to A_0: 0.11 0.17 0.20 0.21 0.22 0.26 0.26 0.30 0.30 0.31 0.35 0.38 0.39 0.50 0.50 0.53
0.2 of the way from E_0 to T: 0.11 0.14 0.15 0.20 0.21 0.27 0.28 0.30 0.31 0.32 0.34 0.39 0.41 0.46 0.47 0.52
0.4 of the way from E_0 to T: -0.01 0.01 0.03 0.12 0.16 0.17 0.20 0.23 0.29 0.31 0.32 0.35 0.39 0.41 0.45 0.47
0.6 of the way from E_0 to T: -0.08 -0.06 -0.01 0.00 0.08 0.13 0.18 0.19 0.21 0.27 0.31 0.33 0.35 0.36 0.40 0.41
0.8 of the way from E_0 to T: -0.01 -0.01 0.03 0.05 0.08 0.12 0.17 0.20 0.25 0.26 0.28 0.29 0.38 0.39 0.40 0.40
0.2 of the way from T to Y: -0.08 -0.08 -0.03 -0.02 0.07 0.08 0.13 0.19 0.22 0.27 0.29 0.34 0.36 0.38 0.44 0.47
0.4 of the way from T to Y: -0.22 -0.18 -0.18 -0.12 -0.08 -0.01 0.00 0.05 0.07 0.13 0.22 0.31 0.39 0.42 0.43 0.48
0.6 of the way from T to Y: -0.27 -0.26 -0.24 -0.23 -0.15 -0.11 -0.08 -0.02 0.06 0.08 0.16 0.19 0.40 0.40 0.46 0.56
0.8 of the way from T to Y: -0.31 -0.30 -0.30 -0.23 -0.19 -0.13 -0.09 -0.01 0.06 0.13 0.14 0.21 0.40 0.47 0.49 0.61
0.2 of the way from Γ to S: -0.31 -0.30 -0.26 -0.24 -0.22 -0.15 -0.07 -0.06 0.01 0.10 0.14 0.32 0.34 0.38 0.45 0.50
0.4 of the way from Γ to S: -0.28 -0.27 -0.25 -0.23 -0.19 -0.18 -0.10 -0.03 -0.01 0.04 0.15 0.27 0.29 0.31 0.40 0.49
0.6 of the way from Γ to S: -0.23 -0.19 -0.15 -0.14 -0.12 -0.08 -0.07 0.02 0.03 0.10 0.15 0.22 0.23 0.36 0.37 0.42
0.8 of the way from Γ to S: -0.13 -0.10 -0.08 -0.02 0.03 0.05 0.08 0.10 0.12 0.13 0.14 0.16 0.20 0.27 0.27 0.31
0.2 of the way from S to R: -0.06 -0.02 -0.02 0.03 0.03 0.10 0.10 0.17 0.17 0.19 0.19 0.26 0.26 0.31 0.31 0.39
0.4 of the way from S to R: -0.05 0.01 0.01 0.07 0.07 0.14 0.14 0.18 0.18 0.27 0.27 0.30 0.30 0.40 0.40 0.44
0.6 of the way from S to R: 0.03 0.06 0.06 0.16 0.16 0.20 0.20 0.28 0.28 0.30 0.30 0.37 0.37 0.40 0.40 0.47
0.8 of the way from S to R: 0.12 0.18 0.18 0.21 0.21 0.28 0.28 0.30 0.30 0.33 0.33 0.39 0.39 0.49 0.49 0.58
0.2 of the way from R to Z: 0.11 0.16 0.18 0.21 0.21 0.26 0.28 0.29 0.30 0.31 0.35 0.39 0.40 0.49 0.49 0.53
0.4 of the way from R to Z: 0.00 0.02 0.03 0.14 0.15 0.17 0.19 0.23 0.29 0.30 0.33 0.34 0.38 0.41 0.46 0.47
0.6 of the way from R to Z: -0.07 -0.03 -0.02 0.04 0.07 0.10 0.17 0.18 0.23 0.23 0.33 0.34 0.35 0.37 0.41 0.41
0.8 of the way from R to Z: -0.04 0.00 0.03 0.05 0.10 0.11 0.18 0.18 0.25 0.25 0.28 0.29 0.37 0.39 0.40 0.40
0.2 of the way from Z to T: 0.04 0.07 0.15 0.17 0.19 0.19 0.21 0.22 0.22 0.23 0.25 0.29 0.30 0.33 0.36 0.37
0.4 of the way from Z to T: 0.04 0.07 0.15 0.17 0.20 0.20 0.21 0.22 0.22 0.24 0.25 0.29 0.30 0.33 0.36 0.37
0.6 of the way from Z to T: 0.04 0.07 0.15 0.17 0.20 0.20 0.21 0.22 0.22 0.25 0.26 0.29 0.30 0.33 0.36 0.37
0.8 of the way from Z to T: 0.04 0.07 0.15 0.17 0.20 0.21 0.21 0.22 0.22 0.25 0.28 0.29 0.30 0.33 0.36 0.37
The bands nearest the Fermi level, in eV from it, for the down spin:
Γ: -0.44 -0.41 -0.38 -0.34 -0.21 -0.20 -0.16 -0.08 0.01 0.15 0.23 0.34 0.35 0.51 0.64 0.73
Y: -0.43 -0.42 -0.38 -0.34 -0.21 -0.20 -0.16 -0.07 0.01 0.15 0.23 0.34 0.36 0.51 0.64 0.73
C_0: -0.11 -0.01 0.12 0.20 0.28 0.33 0.36 0.45 0.45 0.46 0.48 0.53 0.58 0.62 0.66 0.89
SIGMA_0: -0.11 -0.01 0.12 0.20 0.28 0.33 0.36 0.45 0.45 0.46 0.48 0.53 0.58 0.62 0.66 0.89
Z: -0.28 -0.23 -0.12 0.17 0.21 0.27 0.32 0.44 0.44 0.45 0.52 0.59 0.66 0.72 0.75 0.87
A_0: -0.20 -0.17 -0.17 -0.13 -0.13 -0.04 -0.04 0.52 0.52 0.64 0.64 0.72 0.72 0.80 0.82 1.06
E_0: -0.20 -0.17 -0.17 -0.13 -0.13 -0.04 -0.04 0.52 0.52 0.64 0.64 0.72 0.72 0.80 0.82 1.06
T: -0.43 -0.05 0.01 0.04 0.10 0.27 0.32 0.44 0.46 0.51 0.52 0.59 0.66 0.75 0.75 0.84
S: -0.15 0.06 0.06 0.25 0.25 0.34 0.34 0.45 0.45 0.47 0.47 0.56 0.56 0.65 0.65 0.90
R: -0.20 -0.17 -0.17 -0.14 -0.14 -0.04 -0.04 0.52 0.52 0.64 0.64 0.72 0.72 0.81 0.81 1.06
0.2 of the way from Γ to Y: -0.44 -0.41 -0.38 -0.34 -0.21 -0.20 -0.16 -0.07 0.01 0.15 0.23 0.34 0.35 0.51 0.64 0.73
0.4 of the way from Γ to Y: -0.44 -0.41 -0.38 -0.34 -0.21 -0.20 -0.16 -0.07 0.01 0.15 0.23 0.34 0.35 0.51 0.64 0.73
0.6 of the way from Γ to Y: -0.44 -0.41 -0.38 -0.34 -0.21 -0.20 -0.16 -0.07 0.01 0.15 0.23 0.34 0.35 0.51 0.64 0.73
0.8 of the way from Γ to Y: -0.43 -0.42 -0.38 -0.34 -0.21 -0.20 -0.16 -0.07 0.01 0.15 0.23 0.34 0.35 0.51 0.64 0.73
0.2 of the way from Y to C_0: -0.38 -0.37 -0.34 -0.23 -0.23 -0.20 -0.07 -0.04 0.06 0.12 0.23 0.41 0.41 0.54 0.65 0.76
0.4 of the way from Y to C_0: -0.28 -0.24 -0.22 -0.18 -0.15 -0.09 0.00 0.07 0.17 0.21 0.30 0.53 0.57 0.62 0.70 0.84
0.6 of the way from Y to C_0: -0.20 -0.13 -0.06 -0.01 0.03 0.10 0.10 0.21 0.23 0.34 0.46 0.59 0.69 0.70 0.75 0.90
0.8 of the way from Y to C_0: -0.09 -0.01 0.09 0.13 0.17 0.17 0.31 0.34 0.38 0.42 0.49 0.63 0.66 0.70 0.77 0.78
0.2 of the way from SIGMA_0 to Γ: -0.07 0.03 0.05 0.09 0.19 0.21 0.27 0.35 0.41 0.46 0.53 0.55 0.64 0.69 0.76 0.85
0.4 of the way from SIGMA_0 to Γ: -0.18 -0.05 -0.05 -0.02 0.03 0.07 0.11 0.22 0.23 0.38 0.40 0.59 0.71 0.74 0.75 0.87
0.6 of the way from SIGMA_0 to Γ: -0.29 -0.25 -0.23 -0.17 -0.14 -0.11 0.03 0.09 0.14 0.20 0.32 0.53 0.57 0.62 0.70 0.84
0.8 of the way from SIGMA_0 to Γ: -0.38 -0.37 -0.34 -0.24 -0.23 -0.21 -0.09 -0.01 0.06 0.12 0.23 0.40 0.41 0.54 0.65 0.77
0.2 of the way from Γ to Z: -0.38 -0.37 -0.32 -0.31 -0.20 -0.12 -0.10 -0.04 0.05 0.11 0.21 0.38 0.40 0.51 0.60 0.77
0.4 of the way from Γ to Z: -0.22 -0.21 -0.20 -0.16 -0.03 -0.03 0.00 0.01 0.08 0.15 0.20 0.44 0.50 0.52 0.63 0.84
0.6 of the way from Γ to Z: -0.18 -0.07 -0.02 0.00 0.05 0.07 0.14 0.14 0.16 0.23 0.35 0.50 0.53 0.60 0.81 0.90
0.8 of the way from Γ to Z: -0.28 -0.02 -0.01 0.15 0.17 0.22 0.28 0.30 0.31 0.36 0.40 0.51 0.65 0.77 0.89 0.89
0.2 of the way from Z to A_0: -0.27 -0.18 -0.10 0.14 0.18 0.20 0.24 0.28 0.44 0.47 0.54 0.59 0.65 0.66 0.81 0.91
0.4 of the way from Z to A_0: -0.19 -0.16 -0.06 0.03 0.07 0.20 0.23 0.27 0.47 0.53 0.59 0.67 0.68 0.75 0.75 0.96
0.6 of the way from Z to A_0: -0.26 -0.15 -0.10 0.12 0.18 0.28 0.36 0.38 0.47 0.49 0.50 0.57 0.63 0.66 0.91 1.03
0.8 of the way from Z to A_0: -0.34 -0.17 -0.16 0.05 0.05 0.24 0.24 0.47 0.49 0.55 0.57 0.58 0.60 0.69 0.97 1.05
0.2 of the way from E_0 to T: -0.33 -0.18 -0.16 0.07 0.07 0.25 0.25 0.47 0.49 0.54 0.56 0.57 0.59 0.69 0.99 1.05
0.4 of the way from E_0 to T: -0.35 -0.18 -0.05 0.15 0.17 0.25 0.35 0.41 0.43 0.48 0.52 0.55 0.65 0.66 0.92 1.07
0.6 of the way from E_0 to T: -0.25 -0.23 0.02 0.06 0.10 0.14 0.20 0.31 0.50 0.52 0.54 0.67 0.67 0.73 0.76 0.99
0.8 of the way from E_0 to T: -0.21 -0.04 0.02 0.03 0.06 0.22 0.28 0.29 0.44 0.50 0.54 0.61 0.64 0.64 0.78 0.91
0.2 of the way from T to Y: -0.26 -0.21 0.05 0.15 0.22 0.26 0.28 0.30 0.32 0.35 0.36 0.45 0.69 0.78 0.89 0.91
0.4 of the way from T to Y: -0.10 -0.07 -0.02 -0.02 0.01 0.05 0.14 0.17 0.20 0.23 0.31 0.50 0.53 0.63 0.79 0.92
0.6 of the way from T to Y: -0.22 -0.22 -0.20 -0.15 -0.03 -0.03 0.01 0.03 0.06 0.15 0.20 0.45 0.50 0.51 0.63 0.84
0.8 of the way from T to Y: -0.38 -0.37 -0.33 -0.31 -0.21 -0.12 -0.11 -0.02 0.05 0.11 0.21 0.38 0.40 0.51 0.60 0.76
0.2 of the way from Γ to S: -0.38 -0.37 -0.34 -0.24 -0.23 -0.21 -0.09 -0.01 0.06 0.12 0.23 0.40 0.41 0.54 0.65 0.77
0.4 of the way from Γ to S: -0.29 -0.25 -0.23 -0.17 -0.15 -0.11 0.03 0.09 0.15 0.20 0.32 0.53 0.57 0.62 0.70 0.84
0.6 of the way from Γ to S: -0.19 -0.07 -0.06 -0.02 0.04 0.08 0.10 0.21 0.23 0.37 0.42 0.59 0.70 0.73 0.75 0.88
0.8 of the way from Γ to S: -0.08 0.02 0.05 0.10 0.18 0.20 0.28 0.35 0.40 0.44 0.51 0.59 0.64 0.70 0.77 0.83
0.2 of the way from S to R: -0.16 0.07 0.07 0.19 0.19 0.35 0.35 0.50 0.50 0.58 0.58 0.65 0.65 0.71 0.71 0.92
0.4 of the way from S to R: -0.31 -0.10 -0.10 0.17 0.17 0.39 0.39 0.63 0.63 0.72 0.72 0.81 0.81 0.85 0.85 0.92
0.6 of the way from S to R: -0.40 -0.12 -0.12 0.17 0.17 0.43 0.43 0.51 0.51 0.64 0.64 0.75 0.75 0.97 0.97 1.06
0.8 of the way from S to R: -0.34 -0.17 -0.17 0.05 0.05 0.24 0.24 0.49 0.49 0.60 0.60 0.68 0.68 0.91 0.91 1.09
0.2 of the way from R to Z: -0.34 -0.17 -0.16 0.06 0.06 0.25 0.25 0.47 0.49 0.54 0.56 0.58 0.60 0.69 0.98 1.05
0.4 of the way from R to Z: -0.28 -0.15 -0.09 0.12 0.18 0.27 0.36 0.38 0.47 0.49 0.50 0.56 0.64 0.66 0.91 1.04
0.6 of the way from R to Z: -0.20 -0.16 -0.05 0.02 0.07 0.20 0.22 0.27 0.47 0.54 0.58 0.67 0.67 0.75 0.75 0.96
0.8 of the way from R to Z: -0.27 -0.18 -0.09 0.14 0.18 0.20 0.24 0.28 0.44 0.47 0.54 0.59 0.65 0.66 0.81 0.91
0.2 of the way from Z to T: -0.30 -0.21 -0.10 0.16 0.20 0.27 0.32 0.44 0.45 0.46 0.52 0.59 0.66 0.72 0.75 0.86
0.4 of the way from Z to T: -0.33 -0.17 -0.07 0.13 0.18 0.27 0.32 0.44 0.45 0.47 0.52 0.59 0.66 0.73 0.75 0.85
0.6 of the way from Z to T: -0.37 -0.13 -0.03 0.09 0.15 0.27 0.32 0.44 0.46 0.49 0.52 0.59 0.66 0.74 0.75 0.84
0.8 of the way from Z to T: -0.40 -0.08 0.02 0.04 0.12 0.27 0.32 0.44 0.46 0.50 0.52 0.59 0.66 0.75 0.75 0.84
The density of states per eV and atom, smeared by 0.1 eV, against the energy in eV from the Fermi level. An orbital's share counts only what lies in the atoms' spheres. Energies with no states are left out. Columns: total, Eu d, Eu f, Lu d, Lu f, up, down.
-6.2: 0.02 0.00 0.00 0.00 0.00 0.02 0.00
-6.0: 0.03 0.00 0.00 0.00 0.00 0.02 0.01
-5.8: 0.03 0.00 0.00 0.00 0.00 0.01 0.02
-5.6: 0.05 0.00 0.00 0.00 0.01 0.03 0.02
-5.4: 1.54 0.00 0.00 0.00 1.49 0.93 0.62
-5.2: 7.91 0.00 0.00 0.00 7.82 3.96 3.96
-5.0: 4.43 0.00 0.00 0.00 4.35 2.12 2.31
-4.8: 0.52 0.00 0.00 0.00 0.42 0.24 0.29
-4.6: 0.12 0.00 0.00 0.00 0.00 0.08 0.03
-4.4: 0.14 0.00 0.00 0.00 0.00 0.08 0.06
-4.2: 0.15 0.00 0.00 0.00 0.00 0.08 0.07
-4.0: 0.13 0.00 0.00 0.00 0.00 0.09 0.04
-3.8: 0.21 0.00 0.00 0.00 0.00 0.14 0.07
-3.6: 0.24 0.00 0.00 0.00 0.00 0.16 0.08
-3.4: 0.17 0.00 0.00 0.00 0.00 0.10 0.07
-3.2: 0.27 0.00 0.00 0.01 0.00 0.18 0.09
-3.0: 0.28 0.00 0.00 0.01 0.00 0.19 0.09
-2.8: 0.35 0.01 0.00 0.01 0.00 0.21 0.14
-2.6: 0.37 0.01 0.00 0.02 0.00 0.24 0.13
-2.4: 0.42 0.01 0.00 0.02 0.00 0.27 0.15
-2.2: 0.45 0.02 0.00 0.03 0.00 0.31 0.14
-2.0: 0.48 0.02 0.00 0.03 0.00 0.28 0.19
-1.8: 0.49 0.03 0.00 0.03 0.00 0.37 0.13
-1.6: 0.58 0.03 0.01 0.04 0.00 0.40 0.18
-1.4: 0.61 0.03 0.02 0.04 0.00 0.40 0.21
-1.2: 0.65 0.04 0.04 0.05 0.00 0.46 0.20
-1.0: 0.76 0.05 0.12 0.05 0.00 0.53 0.23
-0.8: 3.73 0.10 2.65 0.06 0.00 3.47 0.26
-0.6: 11.38 0.11 9.83 0.08 0.00 11.07 0.31
-0.4: 6.95 0.07 5.90 0.09 0.00 6.57 0.38
-0.2: 1.98 0.09 0.91 0.12 0.00 1.50 0.48
0.0: 1.35 0.11 0.26 0.10 0.00 0.89 0.46
0.2: 1.23 0.12 0.15 0.10 0.00 0.75 0.48
0.4: 1.12 0.13 0.10 0.10 0.00 0.70 0.43
0.6: 1.04 0.12 0.06 0.11 0.00 0.56 0.48
0.8: 1.04 0.13 0.05 0.11 0.00 0.62 0.42
1.0: 1.03 0.14 0.03 0.12 0.00 0.52 0.51
1.2: 1.11 0.16 0.02 0.14 0.00 0.49 0.62
1.4: 1.11 0.18 0.02 0.13 0.00 0.50 0.61
1.6: 1.13 0.19 0.02 0.14 0.00 0.52 0.61
1.8: 1.25 0.24 0.02 0.11 0.00 0.58 0.67
2.0: 1.35 0.29 0.02 0.12 0.00 0.70 0.65
2.2: 1.25 0.26 0.02 0.12 0.00 0.60 0.65
2.4: 1.24 0.26 0.02 0.14 0.00 0.60 0.64
2.6: 1.16 0.24 0.02 0.14 0.00 0.55 0.61
2.8: 1.09 0.23 0.02 0.14 0.00 0.53 0.56
3.0: 1.25 0.26 0.02 0.18 0.00 0.58 0.66
3.2: 1.32 0.29 0.02 0.18 0.00 0.61 0.71
3.4: 1.17 0.27 0.02 0.17 0.00 0.51 0.66

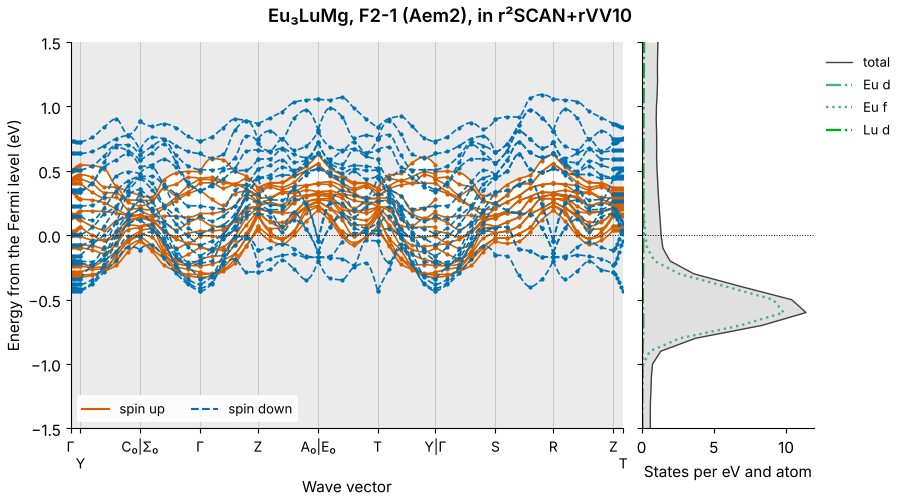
Bands and density of states of F2-1, in its cell of 30 atoms. It is a metal. Dots are calculated levels and lines join them in order of energy; only 16 bands round the Fermi level were kept for each spin, and any others lie in the grey areas.

F3-1, one ordering of polymorph F3, has 30 atoms in the cell that was calculated.
Its relaxation, from the learned potential's structure, with the volume in Å³/atom, the pressure in GPa, the largest force in eV/Å and the energy in meV/atom above the last step's:
37.113 -0.95 0.269 +4.21
36.374 -0.67 0.247 -0.21
36.374 -0.70 0.246 0.00
The relaxation didn't finish. Its last structure:
Ama2; a 5.544, b 5.762, c 68.325, α 90.0, β 90.0, γ 90.0
Eu 4b 0.250 0.750 0.037
Eu 4b 0.250 0.750 0.357
Eu 4b 0.250 0.250 0.398
Eu 4b 0.250 0.247 0.317
Eu 4b 0.250 0.250 0.478
Eu 4b 0.250 0.733 0.277
Eu 4b 0.250 0.750 0.438
Eu 4b 0.250 0.733 0.117
Eu 4b 0.250 0.247 0.077
Lu 4b 0.250 0.685 0.223
Lu 4b 0.250 0.685 0.171
Lu 4b 0.250 0.184 0.197
Mg 4b 0.250 0.250 0.008
Mg 4b 0.250 0.195 0.246
Mg 4b 0.250 0.195 0.148
Eu has 12 or 13 neighbours at 3.40–4.14 Å; Lu has 12 neighbours at 3.24–3.71 Å; Mg has 8 or 9 neighbours at 3.24–3.75 Å (uncounted ones from 3.57, among them Mg).

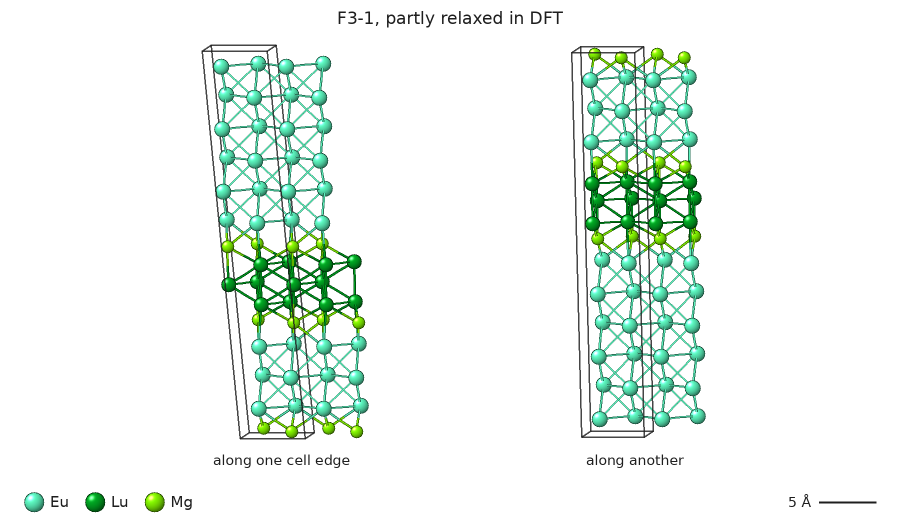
F3-1, partly relaxed in DFT, seen along one cell edge (left) and along another (right), with its smallest cell outlined.

Volume 36.37 Å³/atom. Energy +4.0 meV/atom above DFT's lowest, where the learned potential had +0.2 above its own lowest of these.
On the final k-mesh, 6×6×1, the largest force is 0.218 eV/Å.
It is a metal, with 1.486 states per eV and atom at the Fermi level (1.011 up and 0.475 down), whose weight in the atoms' spheres is 59% Eu f, 16% Eu d, 16% Lu d and 4% Eu p.
The net moment's size is 143.00 μB for the 30 atoms, with Eu 6.51 to 6.59 and Lu 0.12 to 0.16 in the atoms' spheres.
The relaxation and the bands in r²SCAN+rVV10 took 23969 s on 30 CPU cores (AMD EPYC), not counting earlier runs of it.
The bands nearest the Fermi level, in eV from it, for the up spin:
Γ: -0.31 -0.30 -0.29 -0.22 -0.19 -0.14 -0.13 -0.07 0.05 0.11 0.12 0.20 0.34 0.38 0.39 0.46
Y: -0.32 -0.30 -0.29 -0.23 -0.19 -0.12 -0.09 -0.06 -0.04 0.09 0.13 0.23 0.35 0.38 0.44 0.45
C_0: 0.01 0.07 0.08 0.12 0.15 0.22 0.22 0.26 0.29 0.30 0.31 0.32 0.34 0.38 0.39 0.41
SIGMA_0: 0.01 0.07 0.08 0.12 0.15 0.22 0.22 0.26 0.29 0.30 0.31 0.32 0.34 0.38 0.39 0.41
Z: -0.08 -0.08 -0.04 -0.04 0.06 0.06 0.10 0.10 0.13 0.13 0.20 0.20 0.21 0.21 0.28 0.28
A_0: 0.13 0.13 0.15 0.15 0.17 0.17 0.23 0.23 0.26 0.26 0.30 0.30 0.35 0.35 0.53 0.53
E_0: 0.13 0.13 0.15 0.15 0.17 0.17 0.23 0.23 0.26 0.26 0.30 0.30 0.35 0.35 0.53 0.53
T: -0.06 -0.06 -0.04 -0.04 0.06 0.06 0.09 0.09 0.13 0.13 0.17 0.17 0.22 0.22 0.28 0.28
S: 0.01 0.08 0.08 0.13 0.14 0.22 0.22 0.26 0.29 0.29 0.31 0.33 0.35 0.38 0.39 0.39
R: 0.12 0.13 0.15 0.16 0.17 0.17 0.23 0.23 0.26 0.27 0.29 0.30 0.35 0.35 0.53 0.54
0.5 of the way from Γ to Y: -0.32 -0.30 -0.29 -0.23 -0.19 -0.13 -0.12 -0.07 0.01 0.10 0.13 0.21 0.35 0.39 0.40 0.45
0.5 of the way from Y to C_0: -0.24 -0.23 -0.20 -0.18 -0.14 -0.13 -0.06 -0.04 0.07 0.08 0.17 0.23 0.26 0.40 0.44 0.48
0.5 of the way from SIGMA_0 to Γ: -0.26 -0.24 -0.19 -0.16 -0.12 -0.11 -0.10 -0.03 0.07 0.11 0.16 0.22 0.25 0.39 0.46 0.52
0.5 of the way from Γ to Z: -0.25 -0.22 -0.22 -0.18 -0.17 -0.15 -0.11 -0.08 -0.05 0.04 0.14 0.16 0.23 0.31 0.34 0.42
0.5 of the way from Z to A_0: -0.04 -0.04 0.02 0.02 0.08 0.08 0.15 0.15 0.18 0.18 0.24 0.24 0.33 0.33 0.38 0.38
0.5 of the way from E_0 to T: -0.07 -0.07 0.02 0.02 0.07 0.07 0.14 0.14 0.23 0.23 0.25 0.25 0.29 0.29 0.37 0.37
0.5 of the way from T to Y: -0.25 -0.24 -0.22 -0.22 -0.17 -0.13 -0.09 -0.06 -0.04 0.00 0.12 0.13 0.25 0.37 0.37 0.38
0.5 of the way from Γ to S: -0.26 -0.24 -0.19 -0.16 -0.12 -0.12 -0.09 -0.03 0.07 0.10 0.16 0.22 0.25 0.39 0.46 0.51
0.5 of the way from S to R: -0.08 -0.07 -0.03 -0.01 0.06 0.07 0.12 0.15 0.16 0.21 0.25 0.27 0.30 0.38 0.38 0.40
0.5 of the way from R to Z: -0.04 -0.04 0.02 0.03 0.07 0.08 0.15 0.16 0.18 0.18 0.24 0.24 0.33 0.33 0.38 0.38
0.5 of the way from Z to T: -0.08 -0.08 -0.04 -0.04 0.06 0.06 0.09 0.09 0.13 0.13 0.18 0.18 0.22 0.22 0.28 0.28
The bands nearest the Fermi level, in eV from it, for the down spin:
Γ: -0.35 -0.34 -0.29 -0.26 -0.25 -0.12 -0.08 -0.01 0.07 0.10 0.22 0.25 0.38 0.52 0.65 0.70
Y: -0.38 -0.34 -0.29 -0.26 -0.23 -0.12 -0.08 -0.02 0.07 0.10 0.21 0.25 0.38 0.52 0.65 0.69
C_0: -0.35 -0.23 -0.06 0.01 0.21 0.29 0.31 0.35 0.36 0.50 0.52 0.68 0.70 0.76 0.80 0.83
SIGMA_0: -0.35 -0.23 -0.06 0.01 0.21 0.29 0.31 0.35 0.36 0.50 0.52 0.68 0.70 0.76 0.80 0.83
Z: -0.16 0.07 0.07 0.15 0.15 0.36 0.36 0.45 0.45 0.49 0.49 0.51 0.51 0.62 0.62 0.93
A_0: -0.18 -0.10 -0.10 -0.07 -0.07 -0.03 -0.03 0.43 0.43 0.62 0.62 0.69 0.69 0.79 0.79 1.02
E_0: -0.18 -0.10 -0.10 -0.07 -0.07 -0.03 -0.03 0.43 0.43 0.62 0.62 0.69 0.69 0.79 0.79 1.02
T: -0.12 -0.07 -0.07 0.28 0.28 0.30 0.30 0.43 0.43 0.49 0.49 0.51 0.51 0.64 0.64 0.88
S: -0.41 -0.18 -0.12 0.10 0.14 0.31 0.32 0.35 0.35 0.50 0.52 0.69 0.69 0.76 0.80 0.83
R: -0.18 -0.10 -0.10 -0.07 -0.07 -0.03 -0.03 0.43 0.43 0.62 0.62 0.70 0.70 0.79 0.79 1.02
0.5 of the way from Γ to Y: -0.37 -0.34 -0.29 -0.26 -0.23 -0.12 -0.08 -0.01 0.07 0.10 0.21 0.25 0.38 0.52 0.65 0.69
0.5 of the way from Y to C_0: -0.19 -0.12 -0.07 -0.06 -0.03 0.03 0.09 0.12 0.21 0.24 0.27 0.43 0.49 0.53 0.71 0.86
0.5 of the way from SIGMA_0 to Γ: -0.19 -0.10 -0.06 -0.03 -0.01 0.02 0.11 0.13 0.13 0.24 0.31 0.43 0.53 0.54 0.69 0.87
0.5 of the way from Γ to Z: -0.23 -0.13 -0.11 -0.07 -0.05 -0.02 0.07 0.15 0.30 0.34 0.38 0.50 0.63 0.68 0.74 0.87
0.5 of the way from Z to A_0: -0.37 -0.12 -0.12 0.19 0.19 0.45 0.45 0.49 0.49 0.73 0.73 0.80 0.80 0.90 0.90 0.97
0.5 of the way from E_0 to T: -0.36 -0.14 -0.14 0.24 0.24 0.37 0.37 0.52 0.52 0.76 0.76 0.78 0.78 0.92 0.92 0.96
0.5 of the way from T to Y: -0.20 -0.18 -0.11 -0.07 -0.03 0.04 0.04 0.15 0.23 0.37 0.41 0.49 0.64 0.68 0.74 0.85
0.5 of the way from Γ to S: -0.19 -0.11 -0.07 -0.03 -0.02 0.03 0.10 0.12 0.14 0.24 0.30 0.43 0.52 0.53 0.69 0.87
0.5 of the way from S to R: -0.32 -0.18 -0.09 0.12 0.17 0.23 0.28 0.35 0.41 0.49 0.50 0.54 0.74 0.78 0.83 0.94
0.5 of the way from R to Z: -0.36 -0.12 -0.12 0.19 0.20 0.43 0.43 0.49 0.50 0.73 0.74 0.79 0.80 0.91 0.91 0.96
0.5 of the way from Z to T: -0.16 0.01 0.01 0.21 0.21 0.34 0.34 0.44 0.44 0.49 0.49 0.51 0.51 0.63 0.63 0.90
The density of states per eV and atom, smeared by 0.1 eV, against the energy in eV from the Fermi level. An orbital's share counts only what lies in the atoms' spheres. Energies with no states are left out. Columns: total, Eu d, Eu f, Lu d, Lu f, up, down.
-6.2: 0.02 0.00 0.00 0.00 0.00 0.02 0.00
-6.0: 0.03 0.00 0.00 0.00 0.00 0.02 0.01
-5.8: 0.03 0.00 0.00 0.00 0.00 0.01 0.02
-5.6: 0.15 0.00 0.00 0.00 0.11 0.09 0.05
-5.4: 4.77 0.00 0.00 0.00 4.70 2.63 2.13
-5.2: 6.45 0.00 0.00 0.00 6.37 3.11 3.35
-5.0: 2.61 0.00 0.00 0.00 2.54 1.19 1.43
-4.8: 0.16 0.00 0.00 0.00 0.06 0.09 0.07
-4.6: 0.11 0.00 0.00 0.00 0.00 0.07 0.04
-4.4: 0.13 0.00 0.00 0.00 0.00 0.08 0.06
-4.2: 0.16 0.00 0.00 0.00 0.00 0.10 0.06
-4.0: 0.12 0.00 0.00 0.00 0.00 0.08 0.05
-3.8: 0.20 0.00 0.00 0.00 0.00 0.14 0.06
-3.6: 0.26 0.00 0.00 0.00 0.00 0.18 0.08
-3.4: 0.17 0.00 0.00 0.00 0.00 0.10 0.08
-3.2: 0.26 0.00 0.00 0.01 0.00 0.18 0.08
-3.0: 0.28 0.00 0.00 0.01 0.00 0.19 0.09
-2.8: 0.35 0.00 0.00 0.01 0.00 0.22 0.14
-2.6: 0.37 0.01 0.00 0.02 0.00 0.24 0.14
-2.4: 0.40 0.01 0.00 0.02 0.00 0.27 0.14
-2.2: 0.44 0.01 0.00 0.03 0.00 0.29 0.16
-2.0: 0.47 0.01 0.00 0.03 0.00 0.29 0.19
-1.8: 0.47 0.02 0.00 0.03 0.00 0.34 0.13
-1.6: 0.58 0.03 0.01 0.04 0.00 0.38 0.20
-1.4: 0.62 0.03 0.01 0.04 0.00 0.41 0.21
-1.2: 0.59 0.03 0.02 0.05 0.00 0.41 0.18
-1.0: 0.73 0.04 0.08 0.05 0.00 0.48 0.24
-0.8: 2.49 0.07 1.57 0.06 0.00 2.21 0.27
-0.6: 10.89 0.13 9.25 0.08 0.00 10.58 0.31
-0.4: 8.46 0.07 7.32 0.09 0.00 8.09 0.36
-0.2: 2.38 0.09 1.27 0.11 0.00 1.92 0.46
0.0: 1.33 0.10 0.26 0.10 0.00 0.86 0.47
0.2: 1.25 0.12 0.15 0.10 0.00 0.76 0.48
0.4: 1.12 0.12 0.09 0.10 0.00 0.67 0.45
0.6: 1.07 0.12 0.06 0.11 0.00 0.59 0.48
0.8: 1.08 0.14 0.05 0.11 0.00 0.67 0.41
1.0: 1.05 0.13 0.03 0.12 0.00 0.52 0.52
1.2: 1.14 0.16 0.02 0.14 0.00 0.52 0.63
1.4: 1.12 0.17 0.02 0.14 0.00 0.51 0.61
1.6: 1.16 0.19 0.01 0.14 0.00 0.48 0.69
1.8: 1.31 0.26 0.02 0.11 0.00 0.64 0.67
2.0: 1.32 0.28 0.02 0.12 0.00 0.71 0.60
2.2: 1.29 0.27 0.01 0.13 0.00 0.61 0.68
2.4: 1.32 0.26 0.02 0.15 0.00 0.60 0.72
2.6: 1.19 0.24 0.02 0.14 0.00 0.60 0.59
2.8: 1.20 0.25 0.02 0.16 0.00 0.63 0.57
3.0: 1.25 0.27 0.02 0.17 0.00 0.61 0.64
3.2: 1.32 0.29 0.02 0.19 0.00 0.58 0.74

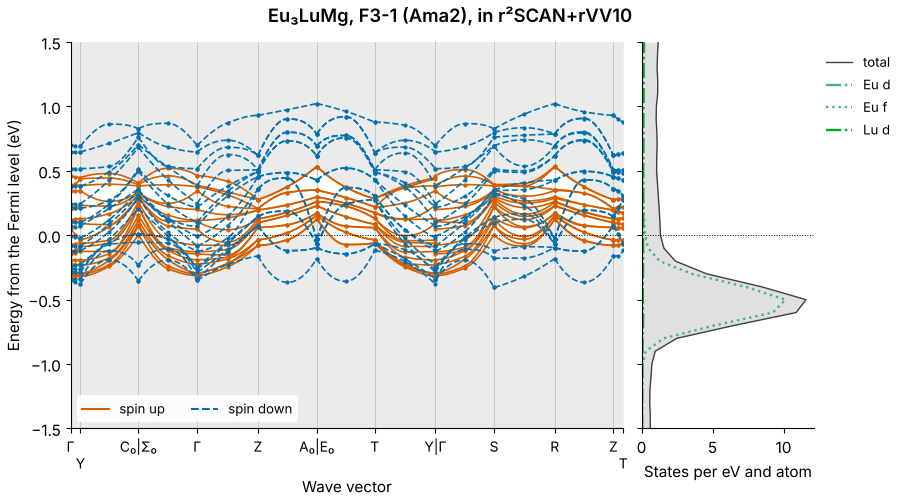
Bands and density of states of F3-1, in its cell of 30 atoms. It is a metal. Dots are calculated levels and lines join them in order of energy; only 16 bands round the Fermi level were kept for each spin, and any others lie in the grey areas.
